# The statistical mechanics of Li4MgN2O8

The nominal charges in Li4MgN2O8 are Li +1, Mg +2, N +5 and O -2. This works out the orderings within each of its polymorphs, which polymorph is lowest at each temperature, and whether it would split into other compounds. These energies come from a learned interatomic potential, not from DFT, and are for static structures at zero pressure. Heights are in meV per atom above the lowest state that the search found. A structure is given by its space group, its conventional cell in Å and degrees, and one atom of each site, with its Wyckoff position and fractional coordinates. Wave vectors and meshes refer to the primitive cell that was calculated, which isn't always the one printed. An atom's neighbours are those within 1.2 times the distance of its nearest, with each distance scaled by the two atoms' covalent radii, and any within the sum of those radii.

## Exchanges

The energy in eV to exchange two atoms and relax, from the cheapest to the dearest exchange tried:
In S1, in a cell of 60 atoms: Li with N, 3.96 to 6.51; Li with Mg, 0.07 to 1.98; N with Mg, 5.23 to 6.64.
In S40, in a cell of 60 atoms: Li with N, 2.77 to 6.86; Li with Mg, 0.86 to 3.06; N with Mg, 4.56 to 6.44.
In S43, in a cell of 60 atoms: Li with N, 3.58 to 7.00; Li with Mg, 1.33 to 3.42; N with Mg, 4.88 to 6.85.
In S45, in a cell of 60 atoms: Li with N, 2.31 to 7.37; Li with Mg, 0.82 to 3.10; N with Mg, 5.47 to 7.41.
In S47, in a cell of 60 atoms: Li with N, 3.16 to 7.15; Li with Mg, 0.80 to 3.22; N with Mg, 4.99 to 7.38.
In S51, in a cell of 60 atoms: Li with N, 2.81 to 8.21; Li with Mg, 0.86 to 3.19; N with Mg, 3.61 to 6.15.
In S53, in a cell of 60 atoms: Li with N, 2.70 to 8.74; Li with Mg, 0.99 to 3.37; N with Mg, 3.54 to 6.64.
In S54, in a cell of 60 atoms: Li with N, 2.85 to 7.39; Li with Mg, 0.90 to 2.94; N with Mg, 4.90 to 7.49.
In S55, in a cell of 60 atoms: Li with N, 2.24 to 5.24; Li with Mg, 0.91 to 3.42; N with Mg, 3.70 to 6.82.
In S56, in a cell of 60 atoms: Li with N, 1.32 to 7.49; Li with Mg, 0.86 to 3.51; N with Mg, 4.49 to 6.78.
In S57, in a cell of 60 atoms: Li with N, 2.22 to 8.36; Li with Mg, 0.81 to 3.17; N with Mg, 3.99 to 6.24.
In S58, in a cell of 60 atoms: Li with N, 2.59 to 6.40; Li with Mg, 0.74 to 2.92; N with Mg, 5.17 to 7.51.

## Framework F1

Framework F1 was taken from state S1. In its cell of 60 atoms, Li and Mg share sites, which gives 4845 arrangements. With the shared sites taken as alike it has space group C2/c, and 4 symmetry operations map the cell on itself. Symmetry leaves 1245 distinct ones, and all were relaxed.

At 900 K, kT = 0.07756 eV. For F1, the 10 largest terms g exp(−ΔE/kT), with ΔE in eV for the cell of 60 atoms above its lowest ordering, and g the number of arrangements that an ordering stands for:
2 × exp(−0.0000/0.07756) = 2
2 × exp(−0.0007/0.07756) = 1.983
4 × exp(−0.0672/0.07756) = 1.682
4 × exp(−0.0673/0.07756) = 1.679
2 × exp(−0.0926/0.07756) = 0.6062
4 × exp(−0.1831/0.07756) = 0.3773
4 × exp(−0.1834/0.07756) = 0.3761
2 × exp(−0.1445/0.07756) = 0.3102
4 × exp(−0.2003/0.07756) = 0.3024
4 × exp(−0.2012/0.07756) = 0.2987
The other 1235 orderings add 1.769.
Z = 11.38, so F = −kT ln Z = -0.1886 eV for the cell, or -3.14 meV/atom. The mean ΔE is 0.0859 eV, so S = ln Z + ⟨ΔE⟩/kT = 2.432 + 1.108 = 3.540 k for the cell, against ln 4845 = 8.486 k for a random arrangement.

The lowest ordering of F1:
P-1; a 6.160, b 8.268, c 11.360, α 84.6, β 82.2, γ 89.9
Li 2i 0.163 0.652 0.817
Li 2i 0.321 0.851 0.183
Li 2i 0.881 0.880 0.964
Li 2i 0.600 0.749 0.501
Li 2i 0.176 0.149 0.825
Li 2i 0.102 0.751 0.499
Li 2i 0.386 0.381 0.965
Li 2i 0.661 0.647 0.826
Mg 2i 0.383 0.881 0.959
Mg 2i 0.112 0.620 0.041
N 2i 0.375 0.550 0.336
N 2i 0.793 0.948 0.663
N 2i 0.294 0.952 0.663
N 2i 0.125 0.449 0.663
O 2i 0.371 0.630 0.424
O 2i 0.601 0.878 0.074
O 2i 0.332 0.869 0.577
O 2i 0.388 0.647 0.927
O 2i 0.191 0.891 0.760
O 2i 0.643 0.905 0.344
O 2i 0.070 0.594 0.655
O 2i 0.319 0.612 0.241
O 2i 0.167 0.133 0.424
O 2i 0.105 0.853 0.073
O 2i 0.691 0.886 0.759
O 2i 0.148 0.908 0.344
O 2i 0.108 0.378 0.074
O 2i 0.434 0.406 0.343
O 2i 0.871 0.633 0.423
O 2i 0.178 0.388 0.760
Li has 4 to 6 O at 1.90–2.33 Å (uncounted ones from 2.31); Mg has 4 O at 1.99–2.00 Å; N has 3 O at 1.24–1.25 Å.
Volume 9.51 Å³/atom. Energy 0.0 meV/atom.

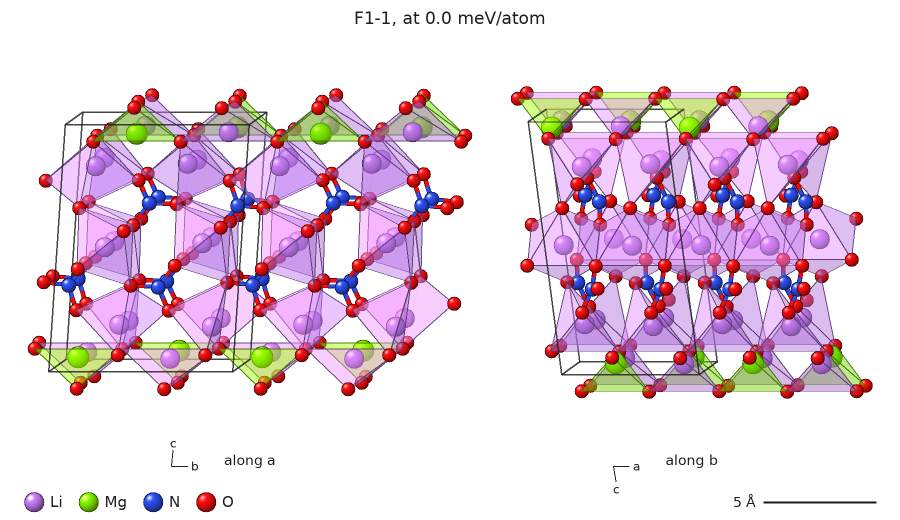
F1-1, at 0.0 meV/atom, seen along a (left) and along b (right), with its conventional cell outlined. Polyhedra are drawn round Li and Mg.

The special quasirandom structure of F1, relaxed:
P1; a 6.228, b 7.899, c 12.086, α 85.6, β 83.2, γ 89.9
Li 0.169 0.639 0.826
Li 0.339 0.863 0.164
Li 0.872 0.887 0.976
Li 0.593 0.744 0.499
Li 0.133 0.109 0.035
Li 0.826 0.861 0.166
Li 0.396 0.880 0.971
Li 0.078 0.751 0.494
Li 0.673 0.135 0.833
Li 0.837 0.354 0.181
Li 0.395 0.376 0.974
Li 0.909 0.248 0.496
Li 0.612 0.633 0.031
Li 0.657 0.647 0.837
Li 0.348 0.354 0.168
Li 0.604 0.114 0.033
Mg 0.180 0.140 0.822
Mg 0.125 0.628 0.030
Mg 0.877 0.373 0.975
Mg 0.410 0.253 0.495
N 0.374 0.554 0.341
N 0.803 0.953 0.657
N 0.196 0.044 0.342
N 0.295 0.946 0.656
N 0.694 0.044 0.344
N 0.124 0.454 0.653
N 0.875 0.548 0.343
N 0.623 0.448 0.658
O 0.352 0.632 0.428
O 0.607 0.871 0.074
O 0.324 0.861 0.575
O 0.390 0.633 0.924
O 0.198 0.891 0.748
O 0.610 0.902 0.353
O 0.048 0.597 0.649
O 0.326 0.615 0.251
O 0.179 0.126 0.430
O 0.105 0.861 0.076
O 0.818 0.866 0.574
O 0.399 0.135 0.917
O 0.696 0.901 0.747
O 0.112 0.903 0.349
O 0.361 0.098 0.650
O 0.297 0.105 0.255
O 0.673 0.133 0.429
O 0.106 0.377 0.079
O 0.637 0.360 0.573
O 0.910 0.147 0.915
O 0.686 0.390 0.746
O 0.446 0.404 0.347
O 0.896 0.094 0.649
O 0.801 0.100 0.257
O 0.853 0.628 0.429
O 0.614 0.356 0.079
O 0.142 0.371 0.568
O 0.900 0.618 0.923
O 0.184 0.392 0.742
O 0.950 0.402 0.348
O 0.547 0.592 0.650
O 0.819 0.611 0.254
Li has 3 to 6 O at 1.86–2.27 Å (uncounted ones from 2.25); Mg has 4 or 6 O at 1.88–2.23 Å (uncounted ones from 2.30); N has 3 O at 1.22–1.28 Å.
Volume 9.81 Å³/atom. Energy +50.3 meV/atom.

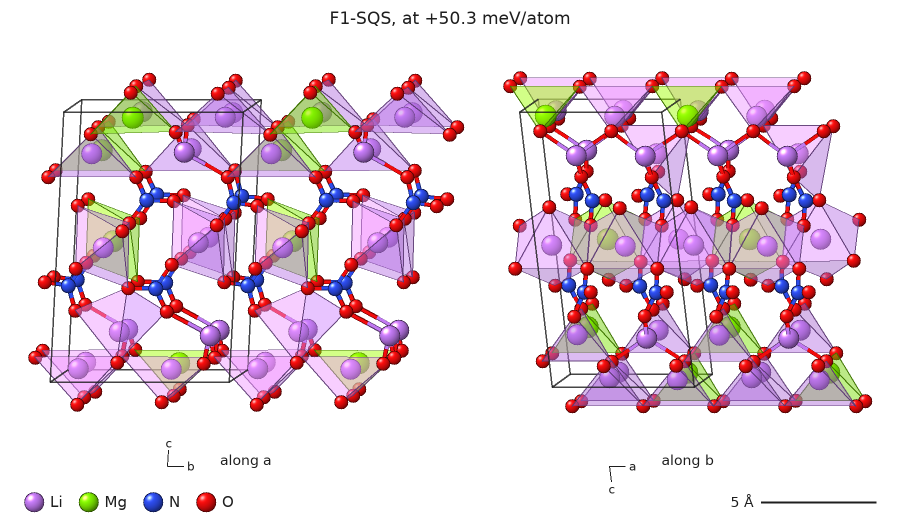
F1-SQS, at +50.3 meV/atom, seen along a (left) and along b (right), with its conventional cell outlined. Polyhedra are drawn round Li and Mg where four to nine neighbours enclose it.

## Competing phases

120 phases of these elements were relaxed in the same potential. They are known or predicted structures, some with an element swapped. The lowest mixture of them with the composition Li4MgN2O8, by shares of the atoms, with formation energies in eV per atom:
0.2000 of Li2O (Fm-3m), -2.0704
0.1333 of MgO (Fm-3m), -3.0943
0.6667 of LiNO3 (R-3c), -0.9961
The mixture's formation energy is -1.4907 and that of the lowest state of Li4MgN2O8 is -1.4348 eV per atom, so the crystal lies 55.9 meV/atom above the mixture at 0 K, without zero-point energy. At 0 K in this potential, Li4MgN2O8 is unstable against decomposition into Li2O, MgO and LiNO3. A competing phase that the list lacks would raise that height.

Other phases, with the space group that each started in, its formation energy in eV per atom and its height in meV per atom above that mixture's plane, which isn't unique, as the mixture has fewer phases than elements:
N2 (Pa-3) 0.000, 0
N2 (P42/mnm) 0.000, 0
N2 (R-3c) 0.002, +2
Li6MgO4 (P42/nmc) -2.234, +22
Li2MgO2 (P-3m1) -2.449, +31
LiMg31O32 (Pm-3m) -3.012, +40
MgO (P63/mmc) -3.048, +46
MgO (P63/mmc) -3.026, +68
MgO (R-3m) -3.025, +70
LiO (P63/mmc) -1.613, +127
LiO (P-62m) -1.602, +138
LiO (Immm) -1.568, +173
LiO (Cmce) -1.562, +178
MgN2O6 (Pa-3) -0.894, +210
MgN2O6 (Pca21) -0.888, +216
MgO2 (Pa-3) -1.980, +333
NO2 (Im-3) -0.049, +451
NO2 (P21/c) -0.046, +454
LiO2 (Pbca) -0.954, +456
LiO2 (Pnnm) -0.954, +457
LiO2 (Pa-3) -0.933, +478
N2O5 (P63/mmc) -0.056, +480
NO2 (Im-3) -0.014, +486
LiO3 (Imm2) -0.619, +626
NO4 (Pna21) 0.056, +656
LiN3 (C2/m) 0.018, +701
LiN3 (R-3m) 0.022, +705
O2 (C2/m) 0.000, +750
O2 (P41212) 0.001, +751
LiO8 (Cm) -0.210, +760
LiN2 (P63/mmc) -0.101, +809
LiN2 (P63/mmc) -0.099, +811
LiN (Immm) -0.254, +1111
Li3N (P6/mmm) -0.435, +1613
Li3N (P63/mmc) -0.434, +1614
Li28Mg22N25 (R3m) -0.673, +1942
LiMgN (F-43m) -0.761, +1962
LiMgN (Pnma) -0.757, +1966
LiMgN (P42/mmc) -0.685, +2038
Mg3N2 (Ia-3) -0.885, +2378
Mg3N2 (R-3c) -0.828, +2435
Mg3N2 (P63/mmc) -0.819, +2444
Li (P63/mmc) 0.000, +2731
Li (R-3m) 0.000, +2731
Li (Fm-3m) 0.001, +2731
Li (Im-3m) 0.002, +2732
Li15Mg (P-6m2) -0.007, +2893
Li11Mg (P6/mmm) -0.001, +2955
Li8Mg (I4/mmm) -0.010, +3021
Li7Mg (Fm-3m) -0.014, +3055
Li6Mg (R-3) -0.012, +3105
Li5Mg (R32) -0.018, +3163
Li5Mg (P-62m) -0.017, +3164
Li5Mg (Amm2) -0.015, +3166
Li5Mg (Cm) -0.015, +3167
Li13Mg3 (Amm2) -0.019, +3220
Li4Mg (I4/m) -0.020, +3252
Li4Mg (R-3m) -0.008, +3264
Li7Mg2 (P-31m) -0.020, +3312
Li23Mg6 (Fm-3m) 0.022, +3313
Li11Mg3 (Immm) 0.018, +3328
Li3Mg (I4/mmm) -0.024, +3383
Li3Mg (Imm2) -0.024, +3384
Li3Mg (Pm-3m) -0.022, +3385
Li8Mg3 (C2/m) -0.027, +3442
Li5Mg2 (C2/m) -0.033, +3471
Li7Mg3 (C2/m) -0.028, +3514
Li2Mg (Cmcm) -0.039, +3594
Li2Mg (Cmcm) -0.038, +3595
Li2Mg (C2/m) -0.033, +3601
Li2Mg (R32) -0.030, +3603
Li5Mg3 (Im-3m) -0.039, +3707
Li3Mg2 (R-3m) -0.019, +3795
Li7Mg5 (C2/m) -0.046, +3813
Li4Mg3 (Immm) -0.049, +3842
Li5Mg4 (I4/mmm) -0.037, +3897
Li6Mg5 (C2/m) -0.002, +3960
Li7Mg6 (R-3m) -0.017, +3964
LiMg (Pm-3m) -0.056, +4028
LiMg (Pmma) -0.056, +4028
LiMg (Imma) -0.055, +4029
Li4Mg5 (C2/m) -0.056, +4179
Li3Mg4 (I4/mmm) -0.051, +4227
Li5Mg7 (C2/m) -0.049, +4261
Li2Mg3 (R-3m) -0.055, +4300
Li2Mg3 (P42/mnm) -0.007, +4349
Li3Mg5 (I4/mmm) -0.043, +4380
Li3Mg5 (Pbam) -0.042, +4381
LiMg2 (I4/mmm) -0.055, +4481
LiMg2 (Cmcm) -0.055, +4481
LiMg2 (C2/m) -0.048, +4488
Li3Mg7 (C2/m) -0.038, +4588
Li2Mg5 (C2/c) -0.032, +4633
Li3Mg8 (C2/m) -0.036, +4664
LiMg3 (P63/mmc) -0.033, +4729
LiMg3 (Fm-3m) -0.030, +4732
LiMg3 (Imm2) -0.026, +4736
Li2Mg7 (P-31m) -0.012, +4825
LiMg4 (C2/m) -0.026, +4871
Li3Mg13 (Amm2) -0.015, +4916
LiMg5 (P-62m) -0.025, +4962
LiMg5 (Cm) -0.022, +4966
LiMg5 (Amm2) -0.020, +4967
LiMg6 (R-3) -0.003, +5048
LiMg7 (P-6m2) -0.017, +5083
LiMg8 (I4/mmm) -0.001, +5137
LiMg15 (P-6m2) -0.009, +5260
LiMg149 (P-6m2) -0.001, +5420
Mg (P63/mmc) 0.000, +5439
Mg (P63/mmc) 0.007, +5446
Mg (Im-3m) 0.030, +5468
Mg (I4/mmm) 0.030, +5468

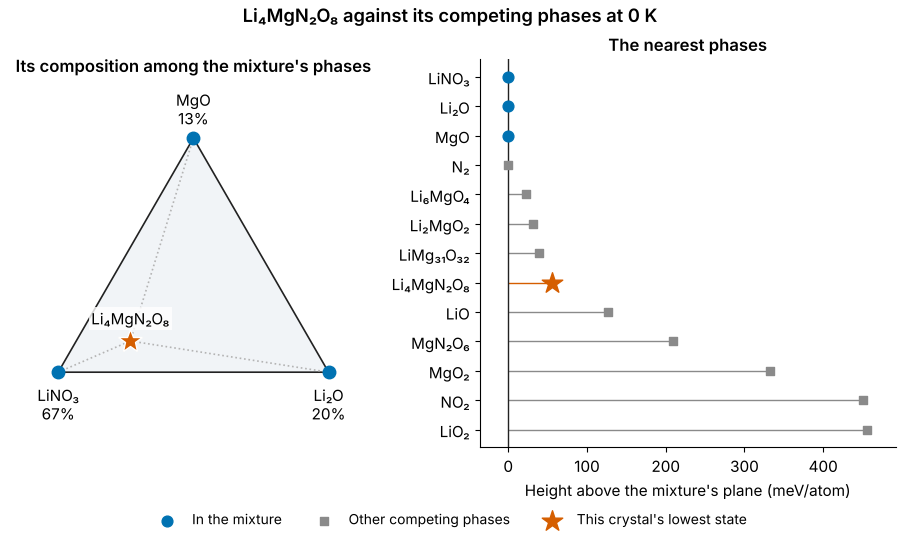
At 0 K the lowest state of Li4MgN2O8 lies 55.9 meV/atom above the lowest mixture of the competing phases that were tried, which by shares of the atoms is 67% LiNO3, 20% Li2O and 13% MgO. On the right, the lowest form of each nearby phase is set against a plane through the mixture's energies. With fewer phases than elements that plane isn't unique, so the other phases' heights depend on its choice.

## The polymorphs against temperature

A polymorph is one ordered structure, or one framework with all its orderings, and states of nearly the same structure count as one. Its free energy is its static energy, with the free energy of its own orderings if it has any, plus harmonic vibrations, which for a framework are interpolated between those of up to three orderings. The symmetry copies of a framework's lowest ordering don't count as entropy in it. Polymorphs don't mix: at each temperature the crystal takes the one of lowest free energy. The harmonic estimate flatters floppy frameworks, above all when hot, and knows nothing of melting. Orderings are worked out for only a few frameworks at most, so any other polymorph has no entropy of mixing, and its free energy is an upper bound.

The polymorphs in order of free energy at 300 K, with the space group (at a tolerance of its own, so it can differ from the other tables') and the volume in Å³/atom of the lowest state, and the energy in meV per atom above the products: static, and then the free energy at 100, 300, 600 and 900 K:
F1, P-1, 9.51: +55.9; +53.3, +50.5, +45.4, +136.4 (orderings of one framework)
S40, P1, 9.89: +63.5; +61.8, +59.1, +54.8, +146.9
S43, P-1, 9.89: +64.5; +62.3, +59.2, +54.2, +145.7
S47, P1, 9.89: +65.0; +62.9, +59.6, +54.4, +145.6
S51, P1, 9.85: +65.2; +63.1, +59.9, +54.8, +146.2
S57, P1, 9.89: +65.7; +63.5, +60.3, +55.1, +146.4
S45, P1, 9.95: +64.8; +63.1, +60.3, +56.0, +148.0
S53, P21, 9.89: +65.4; +63.3, +60.4, +55.6, +147.3
S55, P1, 9.88: +65.6; +63.5, +60.7, +56.2, +148.0
S54, P1, 9.89: +65.5; +63.7, +60.9, +56.4, +148.3
S61, P21, 9.99: +66.3; +64.3, +60.9, +55.5, +146.6
S60, P21, 9.84: +66.1; +64.1, +60.9, +55.9, +147.4
S56, P1, 9.97: +65.6; +64.0, +61.0, +56.3, +148.1
S64, P1, 9.93: +67.0; +64.8, +61.1, +55.2, +145.8
S65, P1, 9.94: +67.1; +64.8, +61.1, +55.3, +145.9
S222, P1, 11.04: +77.1; +72.9, +66.6, +56.3, +142.4 (soft modes, so its free energy is rough)
S229, P1, 11.08: +77.5; +73.9, +68.0, +58.5, +145.5 (soft modes, so its free energy is rough)
S539, P212121, 11.15: +86.4; +83.9, +78.6, +70.4, +158.8
S631, P2/c, 10.69: +88.2; +86.3, +83.5, +78.8, +170.6 (vibrations borrowed from the most alike state)

Would Li4MgN2O8 split into other compounds? At each temperature in K, its lowest polymorph, that polymorph's free energy in meV per atom above the products', so that it splits where this is positive, and the reaction:
0 (static): S1, +55.9; Li4MgN2O8 → Li2O + MgO + 2 LiNO3
100: F1, +53.3; Li4MgN2O8 → Li2O + MgO + 2 LiNO3
200: F1, +52.0; Li4MgN2O8 → Li2O + MgO + 2 LiNO3
300: F1, +50.5; Li4MgN2O8 → Li2O + MgO + 2 LiNO3
450: F1, +48.0; Li4MgN2O8 → Li2O + MgO + 2 LiNO3
600: F1, +45.4; Li4MgN2O8 → Li2O + MgO + 2 LiNO3
750: F1, +81.8; 2 Li4MgN2O8 → 4 Li2O + 2 MgO + 5 O2 (gas) + 2 N2 (gas)
900: F1, +136.4; 2 Li4MgN2O8 → 4 Li2O + 2 MgO + 5 O2 (gas) + 2 N2 (gas)

In this potential, at 100, 200, 300, 450 and 600 K Li4MgN2O8 is unstable, and would split into Li2O, LiNO3 and MgO; at 750 and 900 K it is unstable, and would split into Li2O, MgO, N2 gas and O2 gas. The products are the lowest mixture of the competing phases at each temperature, as ordered harmonic solids or ideal gases at 1 bar. There are no liquids, so a temperature at which a gas appears is rough. They form no solid solutions, which flatters a hot crystal. Nothing here says how fast it would split.

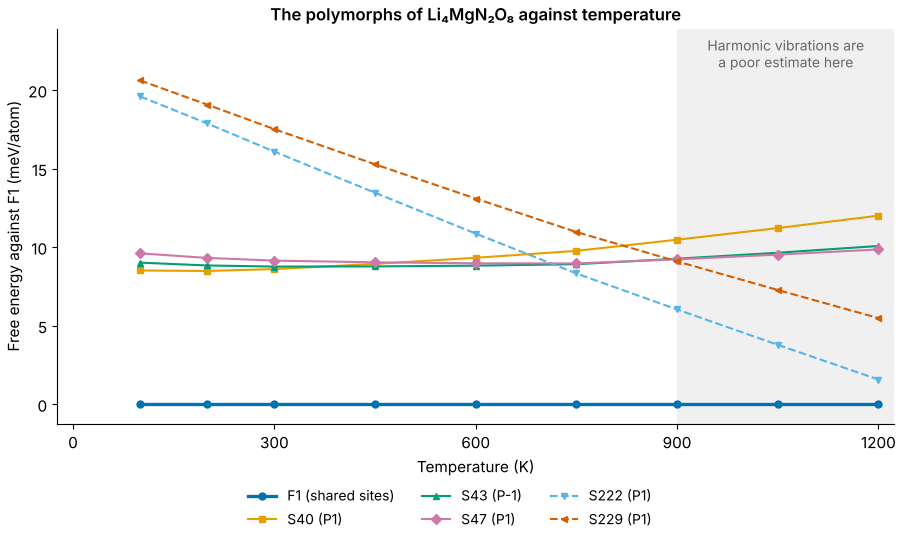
The free energies of the 6 polymorphs that come nearest to the lowest at some temperature up to 900 K, each with harmonic vibrations and any orderings of its own. The lowest is F1 from 100 to 900 K. The next is S40 at 300 K, 8.6 meV/atom higher, and S222 at 900 K, 6.0 meV/atom higher. Dashed lines are rough: S222 and S229 owe much to soft modes, where the harmonic estimate is poor.

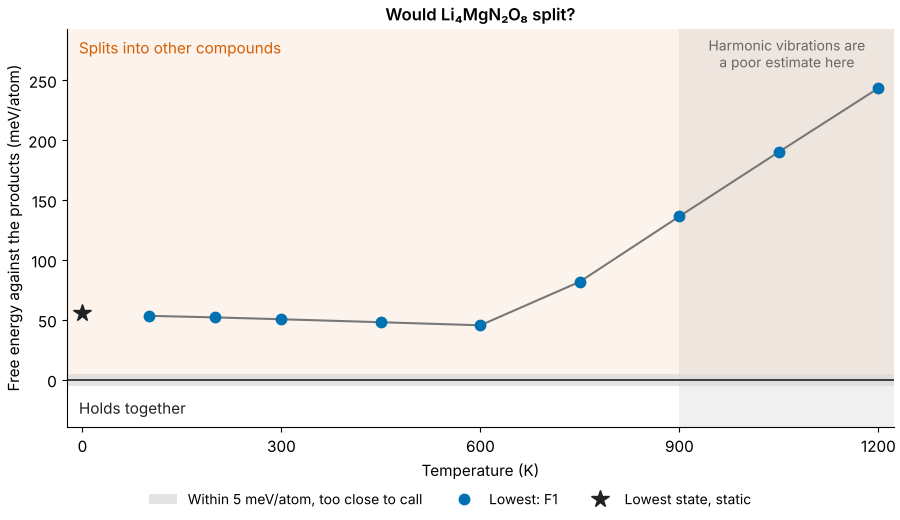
The free energy of the lowest polymorph against the lowest products at each temperature, in the learned potential with harmonic vibrations on both sides. It lies at +50.5 meV/atom at 300 K and +136.4 at 900 K. The products are Li2O, LiNO3 and MgO at 300 K, and Li2O, MgO, N2 gas and O2 gas at 900 K. They form no solid solutions, and nothing is allowed to melt.
